# Phonon polaritons: K2Rb2AgHgAs6S18, polymorph F1

The nominal charges in K2Rb2AgHgAs6S18 are K +1, Rb +1, Ag +1, Hg +1, As +5 and S -2.

## Ordering F1-1 (P1)

It stands for 80% of the polymorph at 300 K. Its modes are its own, so what follows isn't averaged with other orderings.

The modes are from r²SCAN+rVV10, and the response to a field from r²SCAN, in our DFT code.

Light and a polar vibration of the same frequency mix into a phonon polariton. Its wave vector is k = 2πν√ε(ν), where ε(ν) is ε∞ plus each mode's S/(ν₀² − ν²). The strengths S follow from the Born charges and the modes, and are printed in the log of the infrared spectrum.

With ε∞ of 4.941, 5.271 and 4.840 along x, y and z, and without damping, these give the following. A dash marks a negative permittivity, at which no wave travels. Only the diagonal is used, which is approximate in a crystal of this low symmetry.

| cm⁻¹ | ε xx | ε yy | ε zz | k/2π along x, y, z's fields (cm⁻¹) |
| --- | --- | --- | --- | --- |
| 10.4 | 9.50 | 8.55 | 8.84 | 32 30 31 |
| 20.4 | 11.59 | 8.76 | 7.86 | 69 60 57 |
| 30.4 | 3.48 | 11.97 | 17.70 | 57 105 128 |
| 40.4 | 7.87 | 9.01 | 9.00 | 113 121 121 |
| 50.4 | 950.63 | 49.82 | 64.20 | 1554 356 404 |
| 60.4 | 25.57 | 18.21 | 2.99 | 305 258 104 |
| 70.4 | 9.80 | 13.22 | 8.19 | 220 256 201 |
| 80.4 | 5.57 | 5.96 | 5.44 | 190 196 187 |
| 90.4 | 7.61 | 7.91 | 5.59 | 249 254 214 |
| 100.4 | 23.96 | 16.11 | 267.83 | 491 403 1643 |
| 110.4 | 7.83 | 6.46 | 2.79 | 309 281 184 |
| 120.4 | 13.22 | 9.04 | 3.24 | 438 362 217 |
| 130.4 | 7.03 | 6.76 | 5.10 | 346 339 294 |
| 140.4 | 127.03 | 63.91 | 10.98 | 1582 1122 465 |
| 150.4 | 2.52 | 4.66 | -1.80 | 239 325 – |
| 160.4 | 3.45 | -5.07 | -1.10 | 298 – – |
| 170.4 | -0.30 | 6.75 | 2.24 | – 443 255 |
| 180.4 | 4.39 | 5.70 | 4.82 | 378 431 396 |
| 190.4 | 3.52 | 8.96 | 8.98 | 357 570 571 |
| 200.4 | 4.75 | 6.60 | 4.76 | 437 515 437 |
| 210.4 | 6.32 | 39.05 | 5.90 | 529 1315 511 |
| 220.4 | 5.19 | -2.28 | 3.55 | 502 – 415 |
| 230.4 | 5.46 | 3.90 | 5.56 | 538 455 543 |
| 240.4 | 5.65 | 5.17 | -3.30 | 571 546 – |
| 250.4 | 5.97 | 3.42 | 3.36 | 612 463 459 |
| 260.4 | 5.78 | 4.84 | 4.30 | 626 573 540 |
| 270.4 | 6.41 | 5.32 | 4.68 | 684 624 585 |
| 280.4 | 7.12 | 5.87 | 4.93 | 748 680 623 |
| 290.4 | 8.92 | 6.54 | 5.15 | 867 743 659 |
| 300.4 | 7.44 | 4.85 | 4.98 | 820 662 671 |
| 310.4 | 16.64 | 5.18 | 5.37 | 1266 706 719 |
| 320.4 | -2.47 | 6.17 | 5.53 | – 796 754 |
| 330.4 | -8.95 | 8.47 | 5.51 | – 962 776 |
| 340.4 | 3.85 | 6.98 | 5.53 | 668 899 801 |
| 350.4 | 1.50 | -3.96 | 4.66 | 429 – 756 |
| 360.4 | 2.81 | 2.35 | 5.50 | 604 552 845 |
| 370.4 | 3.39 | 3.13 | 5.88 | 682 656 898 |
| 380.4 | 3.76 | 3.90 | 6.91 | 737 751 1000 |
| 390.4 | 4.09 | 3.68 | 11.09 | 789 749 1300 |
| 400.4 | 4.28 | 3.85 | 1.24 | 828 786 446 |
| 410.4 | 3.30 | 3.89 | 2.35 | 745 809 629 |
| 420.4 | 4.04 | 4.11 | 1.96 | 845 853 588 |
| 430.4 | 4.24 | 4.54 | 6.49 | 887 917 1097 |
| 440.4 | 4.48 | 5.42 | 7.20 | 933 1026 1182 |
| 450.4 | 4.36 | 3.58 | -2.71 | 940 853 – |
| 460.4 | 4.69 | 4.47 | 2.90 | 997 974 785 |
| 470.4 | 6.17 | 4.61 | 3.55 | 1168 1010 886 |
| 480.4 | 3.81 | 4.66 | 3.87 | 938 1037 945 |
| 490.4 | 4.18 | 4.67 | 3.58 | 1002 1060 928 |
| 500.4 | 4.22 | 4.74 | 3.94 | 1028 1090 993 |
| 510.4 | 4.33 | 4.78 | 4.07 | 1062 1116 1029 |
| 520.4 | 4.39 | 4.81 | 4.16 | 1091 1142 1061 |
| 530.4 | 4.44 | 4.84 | 4.22 | 1118 1167 1090 |
| 540.4 | 4.48 | 4.87 | 4.28 | 1144 1192 1118 |
| 550.4 | 4.51 | 4.89 | 4.32 | 1169 1217 1144 |
| 560.4 | 4.54 | 4.91 | 4.36 | 1194 1242 1170 |
| 570.4 | 4.56 | 4.93 | 4.39 | 1218 1267 1196 |
| 580.4 | 4.58 | 4.95 | 4.42 | 1242 1291 1221 |
| 590.4 | 4.60 | 4.96 | 4.45 | 1266 1315 1245 |
| 600.4 | 4.62 | 4.98 | 4.47 | 1290 1339 1270 |
| 610.4 | 4.63 | 4.99 | 4.49 | 1314 1364 1294 |

Where some of the whole tensor's principal values are negative and others positive the crystal is hyperbolic, and guides light on cones. These are the ranges over which the number of negative values stays the same, leaving out those narrower than 3 cm⁻¹:

| From (cm⁻¹) | To (cm⁻¹) | Signs |
| --- | --- | --- |
| 316 | 322 | one principal value negative |
| 327 | 330 | one principal value negative |
| 349 | 352 | one principal value negative |
| 396 | 400 | one principal value negative |

A flat face binds a surface polariton near where ε rises through −1, and a small sphere resonates where it rises through −2. Taking each axis as if it were isotropic, and leaving out crossings that lie within 1 cm⁻¹ of a mode with strength along that axis:

| Axis | ε = −1 (cm⁻¹) | ε = −2 (cm⁻¹) |
| --- | --- | --- |
| x | 153, 321 | 321, 329 |
| y | 352 | 351 |
| z | 241, 419, 451 | 241, 419, 451 |

With a break of under 0.5 cm⁻¹ taken as none, the widest band in which ε is under −1 is 313.8–321.4 cm⁻¹ along x, 348.8–351.6 cm⁻¹ along y and 395.6–399.1 cm⁻¹ along z. Such a band can end within 1 cm⁻¹ of a mode, and so at a crossing that the table leaves out.

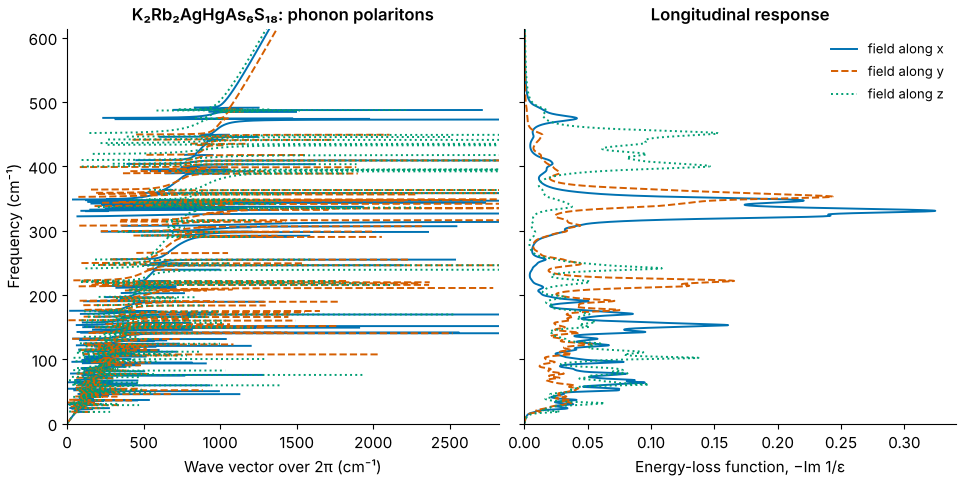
Left: the dispersion of light in ordering F1-1 (P1), without damping, for a field along each Cartesian axis. No wave travels where a curve is missing. Right: the energy-loss function with the assumed widths, which peaks at the longitudinal frequencies.

The widest ranges over which it is hyperbolic without a break, on a grid with steps of 0.10 cm⁻¹, are 316–322, 396–400 and 349–352 cm⁻¹.

## Ordering F1-16 (P1)

It stands for 20% of the polymorph at 300 K. Its modes are its own, so what follows isn't averaged with other orderings.

The modes are from r²SCAN+rVV10, and the response to a field from r²SCAN, in our DFT code.

Light and a polar vibration of the same frequency mix into a phonon polariton. Its wave vector is k = 2πν√ε(ν), where ε(ν) is ε∞ plus each mode's S/(ν₀² − ν²). The strengths S follow from the Born charges and the modes, and are printed in the log of the infrared spectrum.

With ε∞ of 4.964, 5.296 and 4.838 along x, y and z, and without damping, these give the following. A dash marks a negative permittivity, at which no wave travels. Only the diagonal is used, which is approximate in a crystal of this low symmetry.

| cm⁻¹ | ε xx | ε yy | ε zz | k/2π along x, y, z's fields (cm⁻¹) |
| --- | --- | --- | --- | --- |
| 10.4 | 10.87 | 8.83 | 9.00 | 34 31 31 |
| 20.4 | 10.67 | 9.83 | 9.19 | 67 64 62 |
| 30.4 | 5.15 | 12.97 | 28.13 | 69 109 161 |
| 40.4 | 9.82 | 7.72 | 6.96 | 127 112 107 |
| 50.4 | 9.50 | 6.70 | 10.56 | 155 130 164 |
| 60.4 | 1.47 | 7.31 | 0.34 | 73 163 35 |
| 70.4 | 5.68 | 5.37 | 17.74 | 168 163 297 |
| 80.4 | 5.31 | 7.10 | 5.71 | 185 214 192 |
| 90.4 | -1.77 | 7.15 | 2.48 | – 242 142 |
| 100.4 | 5.95 | 7.32 | 5.41 | 245 272 234 |
| 110.4 | 13.37 | 7.22 | 17.18 | 404 297 458 |
| 120.4 | 10.57 | 7.95 | 4.90 | 392 339 267 |
| 130.4 | 5.54 | 5.96 | 2.68 | 307 318 214 |
| 140.4 | 6.10 | 6.40 | 4.39 | 347 355 294 |
| 150.4 | -14.00 | 5.76 | 5.21 | – 361 343 |
| 160.4 | 2.67 | -6.91 | -1.05 | 262 – – |
| 170.4 | 3.65 | 8.36 | 4.47 | 326 493 360 |
| 180.4 | 3.79 | 1.98 | 4.35 | 351 254 376 |
| 190.4 | 5.27 | 8.07 | 4.75 | 437 541 415 |
| 200.4 | 4.82 | 5.40 | 4.91 | 440 466 444 |
| 210.4 | 8.13 | 23.68 | 6.06 | 600 1024 518 |
| 220.4 | 5.19 | 0.65 | 4.86 | 502 178 486 |
| 230.4 | 5.55 | 4.05 | 7.18 | 543 464 617 |
| 240.4 | 6.07 | 6.20 | 5.35 | 592 599 556 |
| 250.4 | 4.84 | 3.07 | 3.37 | 551 438 460 |
| 260.4 | 6.02 | 5.02 | 4.49 | 639 584 552 |
| 270.4 | 6.57 | 5.36 | 4.77 | 693 626 590 |
| 280.4 | 7.35 | 5.87 | 4.98 | 760 679 626 |
| 290.4 | 9.63 | 6.84 | 5.30 | 901 759 669 |
| 300.4 | 4.15 | 4.78 | 4.89 | 612 657 664 |
| 310.4 | 11.04 | 5.02 | 5.35 | 1031 695 718 |
| 320.4 | -2.94 | 6.40 | 5.58 | – 811 757 |
| 330.4 | -0.55 | 9.87 | 6.18 | – 1038 821 |
| 340.4 | 1.93 | 16.60 | 8.77 | 473 1387 1008 |
| 350.4 | 1.21 | -5.20 | 4.42 | 385 – 736 |
| 360.4 | 2.77 | 2.03 | 5.45 | 600 513 841 |
| 370.4 | 3.38 | 2.98 | 5.90 | 681 640 900 |
| 380.4 | 3.78 | 3.87 | 7.02 | 740 748 1008 |
| 390.4 | 4.50 | 4.28 | 12.45 | 828 808 1378 |
| 400.4 | 4.14 | 3.87 | 0.41 | 815 787 256 |
| 410.4 | 3.10 | 3.88 | 2.26 | 723 808 617 |
| 420.4 | 4.05 | 4.16 | 2.44 | 846 858 656 |
| 430.4 | 4.24 | 4.50 | 5.41 | 886 913 1001 |
| 440.4 | 3.96 | 4.54 | -6.75 | 877 939 – |
| 450.4 | 4.35 | 4.13 | 1.37 | 940 916 528 |
| 460.4 | 4.71 | 4.51 | 3.04 | 1000 978 803 |
| 470.4 | -7.12 | 4.43 | 3.43 | – 990 871 |
| 480.4 | 3.97 | 4.68 | 3.89 | 957 1039 948 |
| 490.4 | 4.16 | 4.67 | 2.78 | 1000 1060 818 |
| 500.4 | 4.24 | 4.76 | 3.95 | 1031 1092 994 |
| 510.4 | 4.35 | 4.80 | 4.07 | 1064 1118 1030 |
| 520.4 | 4.41 | 4.84 | 4.16 | 1093 1144 1061 |
| 530.4 | 4.46 | 4.86 | 4.23 | 1120 1170 1090 |
| 540.4 | 4.50 | 4.89 | 4.28 | 1146 1195 1118 |
| 550.4 | 4.53 | 4.91 | 4.32 | 1171 1220 1145 |
| 560.4 | 4.55 | 4.93 | 4.36 | 1196 1245 1170 |
| 570.4 | 4.58 | 4.95 | 4.40 | 1220 1269 1196 |
| 580.4 | 4.60 | 4.97 | 4.42 | 1245 1294 1221 |
| 590.4 | 4.62 | 4.98 | 4.45 | 1269 1318 1245 |
| 600.4 | 4.63 | 5.00 | 4.47 | 1293 1342 1270 |
| 610.4 | 4.65 | 5.01 | 4.49 | 1316 1366 1294 |

Where some of the whole tensor's principal values are negative and others positive the crystal is hyperbolic, and guides light on cones. These are the ranges over which the number of negative values stays the same, leaving out those narrower than 3 cm⁻¹:

| From (cm⁻¹) | To (cm⁻¹) | Signs |
| --- | --- | --- |
| 316 | 322 | one principal value negative |
| 327 | 330 | one principal value negative |
| 349 | 353 | one principal value negative |
| 444 | 448 | one principal value negative |

A flat face binds a surface polariton near where ε rises through −1, and a small sphere resonates where it rises through −2. Taking each axis as if it were isotropic, and leaving out crossings that lie within 1 cm⁻¹ of a mode with strength along that axis:

| Axis | ε = −1 (cm⁻¹) | ε = −2 (cm⁻¹) |
| --- | --- | --- |
| x | 322 | 321 |
| y | 177, 214, 352 | 177, 214, 351 |
| z | 235, 399, 418 | 235, 399, 418 |

With a break of under 0.5 cm⁻¹ taken as none, the widest band in which ε is under −1 is 315.0–321.6 cm⁻¹ along x, 348.0–351.9 cm⁻¹ along y and 395.1–399.5 cm⁻¹ along z. Such a band can end within 1 cm⁻¹ of a mode, and so at a crossing that the table leaves out.

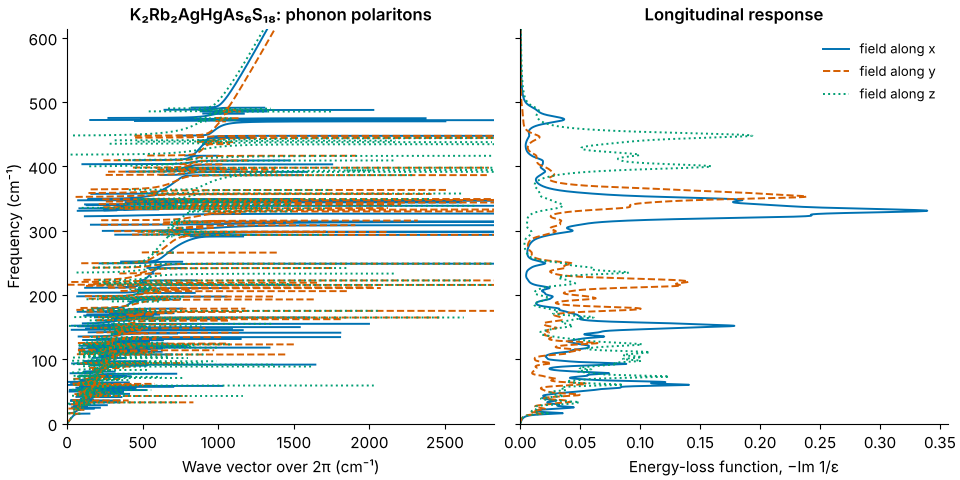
Left: the dispersion of light in ordering F1-16 (P1), without damping, for a field along each Cartesian axis. No wave travels where a curve is missing. Right: the energy-loss function with the assumed widths, which peaks at the longitudinal frequencies.

The widest ranges over which it is hyperbolic without a break, on a grid with steps of 0.10 cm⁻¹, are 315–322, 444–448 and 349–353 cm⁻¹.
